# The electronic structure of FeCuNiO3, state by state (part 2 of 3)

The nominal charges in FeCuNiO3 are Fe +2, Cu +2, Ni +2 and O -2. A search with a learned interatomic potential found its low states, of which a few were chosen to stand for the rest. The states were relaxed in DFT (VASP 6.6.1, r²SCAN+rVV10, PAW, a cutoff of 600 eV, no spin-orbit coupling and no U), keeping their symmetry. They were picked by the potential's energies, as the lowest states of the close polymorphs and of some unlike ones, with samples of the orderings, so some low states are left out. The relaxations used a coarser k-mesh than the final energies and bands. Spins started parallel, so other magnetic orders weren't tried here. A structure is given by its space group, its conventional cell in Å and degrees, and one atom of each site, with its Wyckoff position and fractional coordinates. Wave vectors and meshes refer to the primitive cell that was calculated, which isn't always the one printed. An atom's neighbours are those within 1.2 times the distance of its nearest, with each distance scaled by the two atoms' covalent radii, and any within the sum of those radii.

F1-SQS, a special quasirandom structure of polymorph F1, has 48 atoms in the cell that was calculated.
Relaxed:
P1; a 5.919, b 5.967, c 16.303, α 85.0, β 84.8, γ 60.6
Fe 0.407 0.880 0.655
Fe 0.110 0.116 0.338
Fe 0.876 0.897 0.655
Fe 0.746 0.750 0.492
Fe 0.002 0.993 0.001
Fe 0.373 0.395 0.655
Fe 0.910 0.381 0.654
Fe 0.611 0.616 0.348
Cu 0.207 0.184 0.830
Cu 0.314 0.313 0.172
Cu 0.699 0.675 0.830
Cu 0.803 0.802 0.175
Cu 0.211 0.681 0.827
Cu 0.311 0.802 0.174
Cu 0.690 0.185 0.826
Cu 0.784 0.313 0.173
Ni 0.248 0.255 0.499
Ni 0.503 0.993 0.001
Ni 0.605 0.114 0.347
Ni 0.109 0.610 0.347
Ni 0.244 0.758 0.500
Ni 0.503 0.494 0.000
Ni 0.747 0.253 0.500
Ni 0.003 0.494 0.001
O 0.564 0.079 0.573
O 0.227 0.189 0.717
O 0.286 0.292 0.284
O 0.412 0.944 0.426
O 0.181 0.174 0.940
O 0.330 0.324 0.061
O 0.066 0.079 0.573
O 0.728 0.691 0.717
O 0.783 0.789 0.288
O 0.923 0.933 0.428
O 0.677 0.664 0.941
O 0.824 0.814 0.063
O 0.569 0.583 0.571
O 0.213 0.711 0.714
O 0.286 0.789 0.286
O 0.428 0.438 0.428
O 0.194 0.667 0.939
O 0.325 0.831 0.063
O 0.066 0.579 0.573
O 0.710 0.215 0.713
O 0.782 0.293 0.286
O 0.936 0.419 0.426
O 0.681 0.155 0.937
O 0.809 0.321 0.062
Fe has 6 O at 1.92–2.28 Å; Cu has 2 O at 1.79–1.84 Å; Ni has 6 O at 1.92–2.19 Å.
By those neighbours, the Fe polyhedra share corners and edges with one another and form isolated groups and sheets; no two Cu share an anion; the Ni polyhedra share corners and edges with one another and form sheets. All the bonds between cations and anions together form a three-dimensional network.
Volume 10.39 Å³/atom. Energy +46.9 meV/atom above DFT's lowest, where the learned potential had +77.0 above its own lowest of these.
On the final k-mesh, 7×7×2, the largest force is 0.055 eV/Å.
It is a metal, with 0.233 states per eV and atom at the Fermi level (0.149 up and 0.084 down), whose weight in the atoms' spheres is 31% Fe d, 25% O p, 23% Cu d and 17% Ni d.
The net moment's size is 50.27 μB for the 48 atoms, with O 0.01 to 0.32, Fe 3.81 to 4.04, Ni 1.04 to 1.71 and Cu 0.02 to 0.05 in the atoms' spheres.
The relaxation and the bands in r²SCAN+rVV10 took 22129 s on 60 CPU cores (AMD EPYC).

F2-1, one ordering of polymorph F2, has 12 atoms in the cell that was calculated.
Its relaxation, from the learned potential's structure, with the volume in Å³/atom, the pressure in GPa, the largest force in eV/Å and the energy in meV/atom above the last step's:
10.504 +0.52 0.524 +2.70
10.488 +0.03 0.044 +0.07
10.491 -0.12 0.015 0.00
Relaxed:
P21/m; a 5.155, b 3.006, c 8.304, α 90.0, β 102.0, γ 90.0
Fe 2e 0.032 0.250 0.335
Cu 2e 0.261 0.250 0.003
Ni 2e 0.467 0.250 0.650
O 2e 0.174 0.250 0.778
O 2e 0.763 0.250 0.503
O 2e 0.328 0.250 0.227
Fe has 6 O at 1.93–2.15 Å; Cu has 2 O at 1.82–1.83 Å; Ni has 6 O at 1.99–2.16 Å.
By those neighbours, the Fe polyhedra share edges with one another and form chains; no two Cu share an anion; the Ni polyhedra share edges with one another and form chains. All the bonds between cations and anions together form a three-dimensional network.

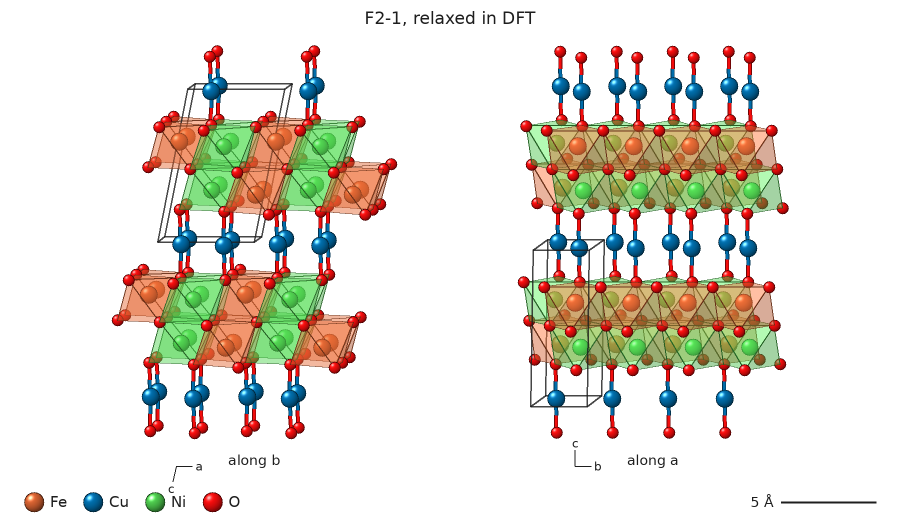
F2-1, relaxed in DFT, seen along b (left) and along a (right), with its conventional cell outlined. Polyhedra are drawn round Fe and Ni.

Volume 10.49 Å³/atom. Energy +0.2 meV/atom above DFT's lowest, where the learned potential had +0.6 above its own lowest of these.
On the final k-mesh, 8×5×3, the largest force is 0.013 eV/Å.
The gap is 0.37 eV, and the smallest direct one 0.53 eV.
The valence top lies at B in the up spin, and is 41% O p, 30% Cu d, 17% Ni d and 11% Fe d. Its inverse masses along x, y and z are 1.26, 0.39 and 0.70 per electron mass.
The conduction bottom lies at Γ in the down spin, and is 92% Fe d. Its inverse masses along x, y and z are 0.39, 0.65 and 0.16 per electron mass.
The net moment's size is 14.00 μB for the 12 atoms, with O 0.29 to 0.33, Fe 4.08, Ni 1.70 and Cu 0.12 in the atoms' spheres.
The relaxation and the bands in r²SCAN+rVV10 took 1215 s on 60 CPU cores (AMD EPYC).
The bands nearest the valence top, in eV from it, for the up spin:
Γ: -0.83 -0.77 -0.57 -0.42 -0.42 -0.31 -0.29 -0.16 2.10 3.50 5.41 5.80 6.30 7.73 7.95 9.43
Z: -1.13 -1.13 -0.86 -0.86 -0.65 -0.65 -0.40 -0.40 4.05 4.05 7.98 7.98 8.23 8.23 9.43 9.44
D: -1.58 -1.58 -1.13 -1.13 -0.59 -0.59 -0.23 -0.23 4.07 4.07 8.04 8.04 8.46 8.46 9.11 9.11
B: -1.26 -1.18 -1.17 -1.01 -0.11 0.03 0.03 0.04 3.35 3.35 3.59 6.47 6.89 7.70 8.10 8.47
A: -1.55 -1.50 -0.84 -0.78 -0.77 -0.66 -0.53 -0.40 3.58 3.58 5.88 6.05 8.05 8.32 9.43 9.63
E: -0.85 -0.85 -0.73 -0.73 -0.53 -0.53 -0.18 -0.18 3.44 3.44 6.29 6.29 7.71 7.71 9.49 9.49
C_2: -1.24 -1.24 -1.05 -1.05 -0.10 -0.10 0.00 0.00 3.30 3.30 6.79 6.79 7.78 7.78 8.46 8.46
Y_2: -1.60 -1.41 -1.39 -1.36 -0.88 -0.78 -0.15 -0.14 3.30 3.31 6.21 6.53 7.87 7.93 9.60 9.65
0.25 of the way from Γ to Z: -1.20 -0.95 -0.87 -0.72 -0.53 -0.30 -0.25 -0.14 2.50 3.86 5.64 6.28 6.59 8.21 8.44 9.79
0.5 of the way from Γ to Z: -1.55 -1.45 -1.29 -1.12 -0.48 -0.47 -0.33 -0.10 3.17 4.84 6.26 6.58 7.37 8.94 9.34 9.61
0.75 of the way from Γ to Z: -1.53 -1.19 -1.05 -1.00 -0.73 -0.64 -0.44 -0.09 3.60 5.16 6.27 7.17 8.52 8.88 9.90 9.91
0.25 of the way from Z to D: -1.21 -1.21 -0.92 -0.92 -0.60 -0.60 -0.38 -0.38 4.05 4.05 7.99 7.99 8.25 8.25 9.40 9.40
0.5 of the way from Z to D: -1.40 -1.40 -1.00 -1.00 -0.57 -0.57 -0.32 -0.32 4.06 4.06 8.01 8.01 8.32 8.32 9.30 9.30
0.75 of the way from Z to D: -1.56 -1.56 -1.09 -1.09 -0.58 -0.58 -0.25 -0.25 4.07 4.07 8.04 8.04 8.41 8.41 9.18 9.18
0.25 of the way from D to B: -1.49 -1.42 -1.14 -1.02 -1.01 -0.51 -0.43 -0.08 3.67 5.22 6.25 7.04 8.94 9.07 9.60 9.79
0.5 of the way from D to B: -1.54 -1.25 -1.17 -0.86 -0.76 -0.51 -0.35 -0.05 3.57 4.77 5.50 6.57 8.31 8.88 9.24 9.43
0.75 of the way from D to B: -1.36 -1.22 -1.11 -0.78 -0.39 -0.26 -0.06 0.01 3.44 3.74 4.16 6.85 7.12 8.17 8.46 8.93
0.25 of the way from B to Γ: -1.24 -1.07 -1.06 -0.97 -0.15 0.00 0.01 0.02 2.94 3.37 4.03 6.43 6.77 7.71 8.11 8.57
0.5 of the way from B to Γ: -1.22 -0.98 -0.83 -0.79 -0.25 -0.07 -0.06 -0.05 2.51 3.42 4.57 6.29 6.54 7.72 8.06 8.88
0.75 of the way from B to Γ: -0.95 -0.88 -0.60 -0.57 -0.41 -0.19 -0.18 -0.12 2.21 3.48 5.08 6.04 6.37 7.72 7.99 9.24
0.25 of the way from Γ to A: -0.91 -0.78 -0.73 -0.56 -0.45 -0.33 -0.28 -0.21 2.30 3.46 5.32 6.10 6.69 7.65 8.14 9.28
0.5 of the way from Γ to A: -1.24 -1.02 -0.79 -0.65 -0.56 -0.50 -0.36 -0.32 2.79 3.49 5.30 6.73 7.29 7.61 8.61 9.15
0.75 of the way from Γ to A: -1.43 -1.27 -0.95 -0.78 -0.62 -0.55 -0.52 -0.39 3.31 3.58 5.47 6.67 7.49 8.38 9.15 9.36
0.25 of the way from A to E: -1.37 -1.35 -1.15 -1.14 -0.82 -0.71 -0.52 -0.50 3.59 3.60 6.24 6.48 8.38 8.67 9.70 9.84
0.5 of the way from A to E: -1.24 -1.09 -0.99 -0.97 -0.94 -0.90 -0.54 -0.47 3.56 3.60 6.89 7.37 8.60 8.80 9.73 9.88
0.75 of the way from A to E: -1.10 -0.96 -0.77 -0.73 -0.57 -0.56 -0.48 -0.43 3.47 3.52 6.87 7.04 7.61 8.08 9.18 9.84
0.25 of the way from E to Z: -1.06 -1.06 -0.75 -0.75 -0.49 -0.49 -0.22 -0.22 3.53 3.53 6.45 6.45 7.86 7.86 9.53 9.53
0.5 of the way from E to Z: -1.31 -1.31 -0.80 -0.80 -0.51 -0.51 -0.30 -0.30 3.74 3.74 6.87 6.87 8.23 8.23 9.63 9.63
0.75 of the way from E to Z: -1.20 -1.20 -0.85 -0.85 -0.59 -0.59 -0.37 -0.37 3.96 3.96 7.45 7.45 8.53 8.53 9.41 9.41
0.25 of the way from Z to C_2: -1.28 -1.28 -0.73 -0.73 -0.64 -0.64 -0.34 -0.34 3.96 3.96 7.43 7.43 8.57 8.57 9.31 9.31
0.5 of the way from Z to C_2: -1.40 -1.40 -0.83 -0.83 -0.40 -0.40 -0.21 -0.21 3.71 3.71 6.99 6.99 8.38 8.38 8.95 8.95
0.75 of the way from Z to C_2: -1.28 -1.28 -0.97 -0.97 -0.18 -0.18 -0.07 -0.07 3.43 3.43 6.81 6.81 7.97 7.97 8.59 8.59
0.25 of the way from C_2 to Y_2: -1.36 -1.31 -1.06 -0.98 -0.49 -0.37 -0.21 -0.18 3.52 3.56 6.81 7.11 8.21 8.29 8.52 8.64
0.5 of the way from C_2 to Y_2: -1.41 -1.33 -1.05 -0.96 -0.89 -0.79 -0.46 -0.41 3.63 3.66 6.78 7.31 8.51 8.57 9.74 9.76
0.75 of the way from C_2 to Y_2: -1.39 -1.37 -1.31 -1.19 -0.77 -0.70 -0.42 -0.40 3.45 3.45 6.43 6.81 8.17 8.21 9.98 10.06
0.25 of the way from Y_2 to Γ: -1.32 -1.26 -1.23 -1.17 -0.95 -0.66 -0.23 -0.10 3.03 3.43 5.91 6.82 7.23 8.32 9.19 9.43
0.5 of the way from Y_2 to Γ: -1.04 -0.97 -0.92 -0.89 -0.74 -0.48 -0.34 -0.12 2.64 3.46 5.60 6.51 7.00 7.97 8.58 9.37
0.75 of the way from Y_2 to Γ: -0.88 -0.86 -0.63 -0.56 -0.46 -0.35 -0.32 -0.20 2.26 3.48 5.44 6.01 6.58 7.75 8.12 9.42
The bands nearest the valence top, in eV from it, for the down spin:
Γ: -1.27 -1.20 -1.19 -1.13 -1.10 -1.07 -1.02 -0.12 0.41 0.72 0.82 0.96 0.99 1.18 1.83 2.15
Z: -1.26 -1.26 -1.09 -1.09 -0.97 -0.97 -0.31 -0.31 0.82 0.82 0.99 0.99 1.15 1.15 1.82 1.82
D: -1.26 -1.26 -1.08 -1.08 -0.89 -0.89 -0.34 -0.34 0.83 0.83 0.98 0.98 1.17 1.17 1.86 1.86
B: -1.31 -1.16 -1.13 -1.13 -1.10 -0.90 -0.87 -0.15 0.45 0.76 0.82 1.00 1.02 1.02 1.85 2.03
A: -1.36 -1.31 -1.17 -1.16 -1.07 -1.01 -0.96 -0.90 0.52 0.53 0.90 0.98 1.05 1.25 1.78 1.84
E: -1.12 -1.12 -1.12 -1.12 -1.04 -1.04 -0.09 -0.09 0.75 0.75 1.02 1.02 1.15 1.15 1.77 1.77
C_2: -1.12 -1.12 -1.11 -1.11 -1.04 -1.04 -0.07 -0.07 0.69 0.69 1.07 1.07 1.17 1.17 1.79 1.79
Y_2: -1.37 -1.26 -1.17 -1.13 -1.11 -0.99 -0.87 -0.81 0.42 0.63 0.90 1.04 1.05 1.09 1.92 2.10
0.25 of the way from Γ to Z: -1.26 -1.23 -1.17 -1.15 -1.12 -1.03 -0.92 -0.10 0.55 0.73 0.90 0.96 0.97 1.12 1.85 2.09
0.5 of the way from Γ to Z: -1.32 -1.25 -1.22 -1.16 -1.09 -0.95 -0.84 -0.04 0.74 0.75 0.91 0.97 1.00 1.22 1.93 1.93
0.75 of the way from Γ to Z: -1.31 -1.22 -1.18 -1.07 -0.96 -0.91 -0.85 -0.07 0.81 0.85 0.88 0.95 1.13 1.24 1.66 1.99
0.25 of the way from Z to D: -1.26 -1.26 -1.08 -1.08 -0.96 -0.96 -0.32 -0.32 0.82 0.82 0.99 0.99 1.15 1.15 1.83 1.83
0.5 of the way from Z to D: -1.26 -1.26 -1.08 -1.08 -0.94 -0.94 -0.33 -0.33 0.82 0.82 0.99 0.99 1.16 1.16 1.85 1.85
0.75 of the way from Z to D: -1.26 -1.26 -1.08 -1.08 -0.91 -0.91 -0.34 -0.34 0.82 0.82 0.98 0.98 1.17 1.17 1.86 1.86
0.25 of the way from D to B: -1.25 -1.25 -1.07 -1.06 -0.95 -0.90 -0.83 -0.14 0.71 0.85 0.86 1.01 1.15 1.17 1.97 2.03
0.5 of the way from D to B: -1.25 -1.24 -1.20 -1.06 -1.04 -0.97 -0.95 -0.09 0.68 0.85 0.87 1.01 1.03 1.11 1.90 2.02
0.75 of the way from D to B: -1.25 -1.21 -1.17 -1.13 -1.09 -0.95 -0.92 -0.09 0.57 0.78 0.90 0.95 0.98 1.06 1.84 2.01
0.25 of the way from B to Γ: -1.31 -1.17 -1.14 -1.12 -1.10 -0.93 -0.89 -0.14 0.44 0.75 0.82 0.99 1.00 1.05 1.85 2.04
0.5 of the way from B to Γ: -1.30 -1.18 -1.16 -1.10 -1.10 -1.01 -0.94 -0.13 0.43 0.73 0.82 0.97 0.99 1.10 1.84 2.09
0.75 of the way from B to Γ: -1.28 -1.20 -1.18 -1.10 -1.09 -1.08 -1.00 -0.12 0.42 0.72 0.82 0.96 0.99 1.15 1.84 2.13
0.25 of the way from Γ to A: -1.28 -1.20 -1.19 -1.13 -1.11 -1.05 -0.97 -0.26 0.44 0.68 0.82 0.99 0.99 1.14 1.78 2.17
0.5 of the way from Γ to A: -1.29 -1.21 -1.19 -1.15 -1.06 -0.99 -0.94 -0.60 0.49 0.60 0.84 1.00 1.08 1.09 1.77 2.04
0.75 of the way from Γ to A: -1.27 -1.25 -1.18 -1.11 -1.09 -1.02 -0.93 -0.90 0.52 0.54 0.88 0.99 1.06 1.20 1.80 1.87
0.25 of the way from A to E: -1.26 -1.24 -1.14 -1.06 -1.01 -0.95 -0.93 -0.92 0.53 0.68 0.94 0.95 1.03 1.16 1.87 1.98
0.5 of the way from A to E: -1.22 -1.18 -1.10 -1.05 -1.01 -0.85 -0.80 -0.72 0.64 0.88 0.89 0.97 1.07 1.08 1.78 1.88
0.75 of the way from A to E: -1.21 -1.17 -1.13 -1.08 -1.07 -0.92 -0.36 -0.35 0.71 0.83 0.88 1.04 1.10 1.15 1.70 1.77
0.25 of the way from E to Z: -1.16 -1.16 -1.11 -1.11 -1.02 -1.02 -0.13 -0.13 0.74 0.74 1.03 1.03 1.15 1.15 1.77 1.77
0.5 of the way from E to Z: -1.22 -1.22 -1.10 -1.10 -0.97 -0.97 -0.22 -0.22 0.76 0.76 1.01 1.01 1.15 1.15 1.81 1.81
0.75 of the way from E to Z: -1.25 -1.25 -1.09 -1.09 -0.96 -0.96 -0.29 -0.29 0.80 0.80 0.99 0.99 1.15 1.15 1.83 1.83
0.25 of the way from Z to C_2: -1.25 -1.25 -1.10 -1.10 -0.98 -0.98 -0.28 -0.28 0.81 0.81 0.99 0.99 1.14 1.14 1.83 1.83
0.5 of the way from Z to C_2: -1.22 -1.22 -1.11 -1.11 -0.99 -0.99 -0.21 -0.21 0.76 0.76 1.02 1.02 1.15 1.15 1.84 1.84
0.75 of the way from Z to C_2: -1.15 -1.15 -1.11 -1.11 -1.02 -1.02 -0.12 -0.12 0.71 0.71 1.05 1.05 1.16 1.16 1.81 1.81
0.25 of the way from C_2 to Y_2: -1.18 -1.17 -1.12 -1.10 -1.02 -0.94 -0.37 -0.36 0.73 0.78 0.94 1.06 1.08 1.14 1.86 1.93
0.5 of the way from C_2 to Y_2: -1.21 -1.19 -1.14 -1.06 -1.01 -0.87 -0.81 -0.79 0.65 0.88 0.90 1.06 1.08 1.09 1.71 1.76
0.75 of the way from C_2 to Y_2: -1.24 -1.24 -1.17 -1.14 -1.06 -0.94 -0.91 -0.85 0.48 0.79 0.93 0.95 1.09 1.11 1.75 1.82
0.25 of the way from Y_2 to Γ: -1.31 -1.25 -1.14 -1.12 -1.07 -0.99 -0.90 -0.84 0.42 0.64 0.88 1.03 1.03 1.11 1.78 2.15
0.5 of the way from Y_2 to Γ: -1.27 -1.19 -1.17 -1.15 -1.04 -0.97 -0.91 -0.66 0.44 0.67 0.85 0.99 1.01 1.14 1.72 2.15
0.75 of the way from Y_2 to Γ: -1.27 -1.19 -1.18 -1.13 -1.08 -1.06 -0.99 -0.28 0.44 0.70 0.82 0.97 1.00 1.17 1.77 2.15
The density of states per eV and atom, smeared by 0.1 eV, against the energy in eV from the valence top. An orbital's share counts only what lies in the atoms' spheres. Energies with no states are left out. Columns: total, O p, Fe d, Ni d, Cu d, up, down.
-8.0: 0.22 0.08 0.05 0.01 0.01 0.22 0.00
-7.8: 0.28 0.10 0.07 0.01 0.01 0.28 0.00
-7.6: 0.32 0.12 0.08 0.01 0.01 0.30 0.02
-7.4: 0.48 0.17 0.13 0.01 0.01 0.41 0.06
-7.2: 0.67 0.24 0.19 0.02 0.02 0.55 0.12
-7.0: 0.87 0.32 0.23 0.04 0.03 0.64 0.22
-6.8: 0.87 0.33 0.20 0.04 0.04 0.61 0.26
-6.6: 0.69 0.26 0.16 0.05 0.03 0.51 0.18
-6.4: 0.72 0.28 0.15 0.06 0.02 0.47 0.25
-6.2: 0.86 0.36 0.13 0.06 0.03 0.40 0.45
-6.0: 0.73 0.30 0.10 0.07 0.03 0.34 0.39
-5.8: 0.91 0.38 0.12 0.11 0.03 0.48 0.43
-5.6: 0.70 0.30 0.08 0.10 0.03 0.40 0.30
-5.4: 0.61 0.25 0.09 0.07 0.03 0.36 0.25
-5.2: 0.64 0.24 0.15 0.07 0.03 0.44 0.20
-5.0: 0.65 0.24 0.18 0.06 0.03 0.39 0.26
-4.8: 0.98 0.36 0.29 0.08 0.04 0.53 0.44
-4.6: 1.21 0.46 0.36 0.08 0.06 0.59 0.62
-4.4: 1.04 0.45 0.23 0.08 0.05 0.42 0.63
-4.2: 0.91 0.42 0.17 0.07 0.04 0.38 0.54
-4.0: 0.87 0.43 0.13 0.07 0.04 0.34 0.53
-3.8: 0.78 0.39 0.10 0.07 0.04 0.30 0.48
-3.6: 0.55 0.26 0.07 0.05 0.04 0.24 0.31
-3.4: 0.43 0.19 0.05 0.04 0.06 0.21 0.21
-3.2: 0.47 0.15 0.07 0.09 0.06 0.31 0.16
-3.0: 0.56 0.12 0.11 0.17 0.07 0.46 0.10
-2.8: 0.49 0.11 0.07 0.16 0.07 0.38 0.11
-2.6: 0.76 0.11 0.07 0.31 0.16 0.67 0.09
-2.4: 1.21 0.10 0.06 0.45 0.43 0.97 0.24
-2.2: 1.46 0.12 0.05 0.60 0.52 1.22 0.25
-2.0: 1.31 0.12 0.04 0.51 0.51 1.04 0.27
-1.8: 1.37 0.12 0.04 0.36 0.73 0.75 0.62
-1.6: 1.52 0.13 0.05 0.37 0.84 0.75 0.77
-1.4: 1.65 0.15 0.05 0.42 0.90 0.62 1.03
-1.2: 1.94 0.20 0.07 0.62 0.90 0.50 1.44
-1.0: 1.57 0.23 0.07 0.57 0.56 0.49 1.08
-0.8: 0.84 0.18 0.05 0.24 0.28 0.46 0.38
-0.6: 0.51 0.14 0.04 0.08 0.20 0.43 0.08
-0.4: 0.57 0.16 0.05 0.08 0.22 0.48 0.10
-0.2: 0.56 0.12 0.05 0.06 0.27 0.37 0.19
0.0: 0.25 0.05 0.02 0.02 0.13 0.16 0.09
0.2: 0.01 0.00 0.00 0.00 0.00 0.01 0.00
0.4: 0.07 0.00 0.06 0.00 0.00 0.00 0.07
0.6: 0.28 0.01 0.21 0.01 0.01 0.00 0.28
0.8: 0.69 0.03 0.53 0.04 0.01 0.00 0.69
1.0: 0.94 0.05 0.74 0.05 0.01 0.00 0.94
1.2: 0.48 0.03 0.38 0.02 0.01 0.00 0.48
1.4: 0.03 0.00 0.02 0.00 0.00 0.00 0.03
1.6: 0.07 0.00 0.03 0.02 0.00 0.00 0.07
1.8: 0.42 0.02 0.20 0.13 0.01 0.00 0.42
2.0: 0.47 0.04 0.21 0.15 0.01 0.00 0.47
2.2: 0.54 0.07 0.22 0.17 0.01 0.00 0.54
2.4: 0.38 0.06 0.12 0.15 0.01 0.01 0.38
2.6: 0.31 0.05 0.08 0.14 0.01 0.01 0.30
2.8: 0.31 0.05 0.09 0.12 0.01 0.02 0.29
3.0: 0.47 0.09 0.14 0.17 0.02 0.03 0.45
3.2: 0.43 0.10 0.12 0.14 0.02 0.06 0.37
3.4: 0.26 0.05 0.02 0.03 0.04 0.18 0.08
3.6: 0.29 0.05 0.00 0.00 0.05 0.24 0.05
3.8: 0.23 0.04 0.01 0.00 0.03 0.13 0.10
4.0: 0.22 0.04 0.01 0.01 0.03 0.03 0.19
4.2: 0.28 0.06 0.02 0.01 0.04 0.05 0.23
4.4: 0.15 0.03 0.01 0.01 0.02 0.05 0.11
4.6: 0.09 0.01 0.00 0.00 0.01 0.03 0.07
4.8: 0.05 0.01 0.00 0.00 0.00 0.03 0.02
5.0: 0.03 0.00 0.00 0.00 0.00 0.01 0.02
5.2: 0.04 0.01 0.00 0.00 0.00 0.03 0.01
5.4: 0.04 0.01 0.00 0.00 0.00 0.01 0.03
5.6: 0.06 0.01 0.00 0.00 0.00 0.04 0.02
5.8: 0.04 0.01 0.00 0.00 0.00 0.04 0.00
6.0: 0.04 0.01 0.00 0.00 0.00 0.03 0.01
6.2: 0.07 0.01 0.00 0.00 0.00 0.06 0.02
6.4: 0.09 0.01 0.00 0.00 0.01 0.06 0.03
6.6: 0.17 0.03 0.00 0.00 0.01 0.10 0.06
6.8: 0.21 0.02 0.00 0.00 0.02 0.14 0.06
7.0: 0.23 0.04 0.00 0.00 0.02 0.13 0.10
7.2: 0.19 0.03 0.00 0.00 0.01 0.10 0.09
7.4: 0.18 0.02 0.00 0.00 0.01 0.07 0.11
7.6: 0.22 0.03 0.00 0.00 0.01 0.11 0.10
7.8: 0.20 0.03 0.00 0.00 0.01 0.10 0.10
8.0: 0.19 0.03 0.00 0.00 0.01 0.09 0.10
8.2: 0.22 0.04 0.00 0.00 0.01 0.15 0.07
8.4: 0.23 0.04 0.00 0.00 0.00 0.18 0.05
8.6: 0.23 0.04 0.00 0.00 0.00 0.15 0.09
8.8: 0.25 0.04 0.00 0.00 0.01 0.13 0.12
9.0: 0.29 0.04 0.00 0.00 0.01 0.15 0.14
9.2: 0.32 0.05 0.00 0.00 0.01 0.15 0.17
9.4: 0.35 0.04 0.00 0.00 0.01 0.16 0.19
9.6: 0.23 0.03 0.00 0.00 0.01 0.14 0.09
9.8: 0.24 0.03 0.00 0.00 0.01 0.11 0.13
10.0: 0.28 0.04 0.00 0.00 0.01 0.12 0.16
10.2: 0.33 0.05 0.00 0.00 0.01 0.14 0.19
10.4: 0.31 0.05 0.00 0.00 0.01 0.16 0.15
10.6: 0.25 0.05 0.00 0.00 0.01 0.15 0.10
10.8: 0.24 0.05 0.00 0.00 0.01 0.17 0.07
11.0: 0.20 0.04 0.00 0.00 0.00 0.09 0.11
11.2: 0.30 0.05 0.00 0.00 0.01 0.14 0.15
11.4: 0.37 0.07 0.00 0.00 0.01 0.24 0.13
11.6: 0.39 0.07 0.01 0.00 0.01 0.25 0.14
11.8: 0.34 0.07 0.00 0.00 0.01 0.18 0.16
12.0: 0.38 0.08 0.00 0.00 0.01 0.23 0.15
12.2: 0.49 0.10 0.01 0.01 0.01 0.30 0.19
12.4: 0.59 0.11 0.01 0.01 0.02 0.31 0.28
12.6: 0.55 0.10 0.01 0.01 0.01 0.32 0.23

F2-202, an ordering of polymorph F2, has 48 atoms in the cell that was calculated.
Its relaxation, from the learned potential's structure, with the volume in Å³/atom, the pressure in GPa, the largest force in eV/Å and the energy in meV/atom above the last step's:
10.519 -0.32 1.826 +14.10
10.473 +0.41 0.981 +2.42
10.464 +0.24 0.745 +1.64
10.491 -0.01 0.107 +0.07
10.492 -0.04 0.101 +0.13
10.489 -0.02 0.034 0.00
Relaxed:
P1; a 7.903, b 7.914, c 8.830, α 104.8, β 104.8, γ 98.2
Fe 0.840 0.969 0.342
Fe 0.908 0.280 0.665
Fe 0.969 0.340 0.335
Fe 0.529 0.149 0.659
Fe 0.705 0.587 0.343
Fe 0.292 0.412 0.659
Fe 0.103 0.721 0.339
Fe 0.033 0.670 0.667
Cu 0.067 0.186 0.000
Cu 0.684 0.058 0.998
Cu 0.809 0.440 0.000
Cu 0.432 0.307 0.998
Cu 0.566 0.691 0.000
Cu 0.192 0.562 0.999
Cu 0.317 0.941 0.002
Cu 0.933 0.814 0.002
Ni 0.780 0.905 0.655
Ni 0.591 0.218 0.346
Ni 0.656 0.529 0.652
Ni 0.345 0.470 0.346
Ni 0.406 0.779 0.653
Ni 0.469 0.846 0.345
Ni 0.154 0.029 0.652
Ni 0.222 0.094 0.344
O 0.641 0.762 0.225
O 0.114 0.488 0.773
O 0.054 0.192 0.499
O 0.693 0.067 0.503
O 0.989 0.113 0.777
O 0.764 0.137 0.223
O 0.389 0.013 0.225
O 0.862 0.737 0.778
O 0.819 0.442 0.500
O 0.434 0.311 0.505
O 0.735 0.358 0.775
O 0.511 0.384 0.222
O 0.136 0.263 0.224
O 0.611 0.988 0.775
O 0.567 0.685 0.497
O 0.181 0.560 0.499
O 0.489 0.613 0.777
O 0.262 0.636 0.222
O 0.887 0.516 0.226
O 0.362 0.239 0.774
O 0.312 0.936 0.499
O 0.939 0.810 0.498
O 0.240 0.864 0.778
O 0.009 0.887 0.226
Fe has 6 O at 1.91–2.25 Å; Cu has 2 O at 1.81–1.84 Å; Ni has 6 O at 1.96–2.22 Å.
By those neighbours, the Fe polyhedra share corners and edges with one another and form sheets; no two Cu share an anion; the Ni polyhedra share corners and edges with one another and form sheets. All the bonds between cations and anions together form a three-dimensional network.

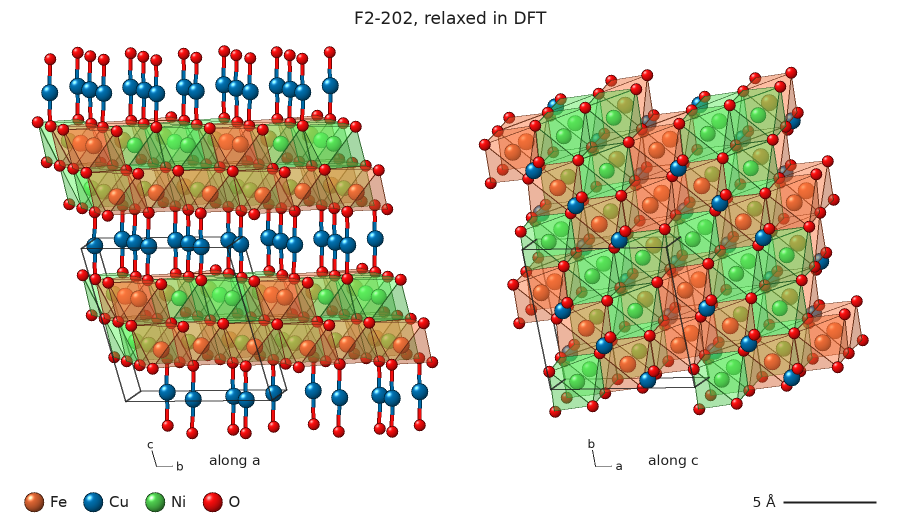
F2-202, relaxed in DFT, seen along a (left) and along c (right), with its conventional cell outlined. Polyhedra are drawn round Fe and Ni.

Volume 10.49 Å³/atom. Energy +5.7 meV/atom above DFT's lowest, where the learned potential had +8.4 above its own lowest of these.
On the final k-mesh, 5×5×4, the largest force is 0.034 eV/Å.
The gap is 0.28 eV, and the smallest direct one 0.34 eV.
The valence top lies at k = (0.000, 0.000, 0.500) in the calculated cell's axes in the up spin, and is 45% O p, 23% Ni d, 22% Cu d and 9% Fe d. Its inverse masses along x, y and z are 0.58, 0.74 and 0.71 per electron mass.
The conduction bottom lies at k = (-0.400, 0.400, 0.500) in the calculated cell's axes in the down spin, and is 83% Fe d, 6% Ni d, 6% O p and 3% Cu d. Its inverse masses along x, y and z are 0.30, 0.30 and 0.51 per electron mass.
The net moment's size is 56.00 μB for the 48 atoms, with Fe 4.07 to 4.08, Ni 1.69, Cu 0.12 to 0.14 and O 0.25 to 0.35 in the atoms' spheres.
The relaxation and the bands in r²SCAN+rVV10 took 28078 s on 60 CPU cores (Intel(R) Xeon(R) Processor).
The density of states per eV and atom, smeared by 0.1 eV, against the energy in eV from the valence top. An orbital's share counts only what lies in the atoms' spheres. Energies with no states are left out. Columns: total, Fe d, Ni d, Cu d, O p, up, down.
-8.0: 0.23 0.05 0.01 0.01 0.08 0.23 0.00
-7.8: 0.32 0.08 0.01 0.01 0.12 0.31 0.01
-7.6: 0.43 0.12 0.01 0.01 0.16 0.40 0.03
-7.4: 0.59 0.17 0.02 0.01 0.21 0.49 0.09
-7.2: 0.70 0.19 0.02 0.02 0.26 0.53 0.17
-7.0: 0.78 0.18 0.03 0.03 0.30 0.55 0.23
-6.8: 0.75 0.16 0.04 0.03 0.29 0.51 0.25
-6.6: 0.64 0.15 0.05 0.02 0.24 0.47 0.17
-6.4: 0.81 0.14 0.06 0.03 0.33 0.44 0.37
-6.2: 0.84 0.13 0.08 0.03 0.34 0.43 0.41
-6.0: 0.85 0.13 0.09 0.03 0.35 0.44 0.41
-5.8: 0.83 0.12 0.10 0.03 0.34 0.45 0.38
-5.6: 0.75 0.11 0.10 0.03 0.31 0.45 0.30
-5.4: 0.64 0.13 0.07 0.03 0.25 0.41 0.23
-5.2: 0.59 0.15 0.06 0.02 0.22 0.39 0.20
-5.0: 0.78 0.20 0.06 0.04 0.31 0.42 0.36
-4.8: 0.96 0.27 0.07 0.04 0.37 0.47 0.49
-4.6: 1.04 0.29 0.08 0.05 0.41 0.51 0.53
-4.4: 1.05 0.23 0.09 0.05 0.45 0.47 0.59
-4.2: 0.99 0.17 0.08 0.05 0.47 0.40 0.59
-4.0: 0.90 0.12 0.07 0.05 0.44 0.35 0.54
-3.8: 0.68 0.09 0.06 0.04 0.34 0.27 0.40
-3.6: 0.50 0.06 0.04 0.05 0.23 0.24 0.26
-3.4: 0.44 0.06 0.04 0.06 0.17 0.24 0.20
-3.2: 0.47 0.10 0.08 0.06 0.14 0.33 0.14
-3.0: 0.44 0.08 0.11 0.06 0.11 0.34 0.10
-2.8: 0.56 0.07 0.21 0.09 0.10 0.46 0.10
-2.6: 0.86 0.06 0.35 0.24 0.10 0.74 0.12
-2.4: 1.32 0.06 0.49 0.50 0.11 1.05 0.27
-2.2: 1.36 0.05 0.56 0.49 0.12 1.15 0.21
-2.0: 1.40 0.04 0.49 0.61 0.12 1.02 0.37
-1.8: 1.42 0.05 0.34 0.78 0.12 0.78 0.64
-1.6: 1.57 0.05 0.35 0.89 0.13 0.74 0.83
-1.4: 1.77 0.06 0.44 0.97 0.16 0.58 1.19
-1.2: 1.72 0.07 0.59 0.72 0.20 0.48 1.24
-1.0: 1.41 0.07 0.58 0.41 0.22 0.48 0.93
-0.8: 0.77 0.04 0.23 0.25 0.16 0.41 0.35
-0.6: 0.57 0.04 0.09 0.21 0.15 0.47 0.10
-0.4: 0.53 0.04 0.08 0.21 0.14 0.40 0.12
-0.2: 0.54 0.04 0.06 0.25 0.12 0.36 0.18
0.0: 0.14 0.01 0.02 0.07 0.03 0.09 0.05
0.2: 0.03 0.02 0.00 0.00 0.00 0.00 0.03
0.4: 0.20 0.15 0.01 0.01 0.01 0.00 0.20
0.6: 0.50 0.38 0.02 0.01 0.03 0.00 0.50
0.8: 0.80 0.63 0.04 0.01 0.04 0.00 0.80
1.0: 0.84 0.67 0.03 0.01 0.05 0.00 0.84
1.2: 0.14 0.11 0.00 0.00 0.01 0.00 0.14
1.4: 0.03 0.02 0.00 0.00 0.00 0.00 0.03
1.6: 0.26 0.16 0.04 0.01 0.01 0.00 0.26
1.8: 0.36 0.19 0.08 0.01 0.03 0.00 0.36
2.0: 0.45 0.18 0.16 0.01 0.05 0.00 0.45
2.2: 0.51 0.15 0.22 0.01 0.06 0.01 0.50
2.4: 0.39 0.11 0.16 0.01 0.06 0.01 0.38
2.6: 0.31 0.10 0.11 0.01 0.05 0.02 0.30
2.8: 0.33 0.10 0.11 0.01 0.06 0.02 0.31
3.0: 0.50 0.14 0.18 0.02 0.10 0.03 0.46
3.2: 0.36 0.07 0.12 0.03 0.08 0.08 0.28
3.4: 0.27 0.01 0.01 0.05 0.05 0.22 0.04
3.6: 0.27 0.00 0.00 0.05 0.05 0.20 0.06
3.8: 0.23 0.01 0.01 0.03 0.04 0.09 0.14
4.0: 0.24 0.01 0.01 0.04 0.05 0.04 0.20
4.2: 0.25 0.02 0.01 0.04 0.05 0.04 0.21
4.4: 0.13 0.01 0.01 0.02 0.02 0.04 0.09
4.6: 0.07 0.00 0.00 0.01 0.01 0.02 0.04
4.8: 0.04 0.00 0.00 0.00 0.01 0.02 0.02
5.0: 0.03 0.00 0.00 0.00 0.00 0.02 0.01
5.2: 0.05 0.00 0.00 0.00 0.01 0.03 0.02
5.4: 0.05 0.00 0.00 0.00 0.01 0.03 0.02
5.6: 0.03 0.00 0.00 0.00 0.01 0.02 0.02
5.8: 0.04 0.00 0.00 0.00 0.01 0.03 0.01
6.0: 0.05 0.00 0.00 0.00 0.01 0.04 0.01
6.2: 0.08 0.00 0.00 0.00 0.02 0.05 0.03
6.4: 0.12 0.00 0.00 0.01 0.02 0.08 0.03
6.6: 0.16 0.00 0.00 0.01 0.02 0.12 0.04
6.8: 0.22 0.00 0.00 0.02 0.03 0.15 0.07
7.0: 0.22 0.00 0.00 0.02 0.03 0.12 0.11
7.2: 0.22 0.00 0.00 0.02 0.03 0.11 0.11
7.4: 0.20 0.00 0.00 0.01 0.03 0.07 0.13
7.6: 0.17 0.00 0.00 0.01 0.03 0.08 0.09
7.8: 0.19 0.00 0.00 0.01 0.03 0.10 0.08
8.0: 0.20 0.00 0.00 0.01 0.03 0.12 0.07
8.2: 0.22 0.00 0.00 0.01 0.03 0.15 0.07
8.4: 0.22 0.00 0.00 0.01 0.03 0.14 0.08
8.6: 0.26 0.00 0.00 0.01 0.04 0.15 0.11
8.8: 0.29 0.00 0.00 0.01 0.04 0.16 0.13
9.0: 0.28 0.00 0.00 0.01 0.04 0.15 0.13
9.2: 0.30 0.00 0.00 0.01 0.04 0.14 0.16
9.4: 0.32 0.00 0.00 0.01 0.04 0.15 0.17
9.6: 0.28 0.00 0.00 0.01 0.04 0.15 0.14
9.8: 0.25 0.00 0.00 0.01 0.03 0.11 0.14
10.0: 0.25 0.00 0.00 0.01 0.04 0.10 0.15
10.2: 0.29 0.00 0.00 0.01 0.05 0.15 0.14
10.4: 0.26 0.00 0.00 0.01 0.04 0.14 0.12
10.6: 0.20 0.00 0.00 0.01 0.04 0.12 0.08
10.8: 0.23 0.00 0.00 0.01 0.04 0.11 0.11
11.0: 0.23 0.00 0.00 0.01 0.04 0.11 0.12

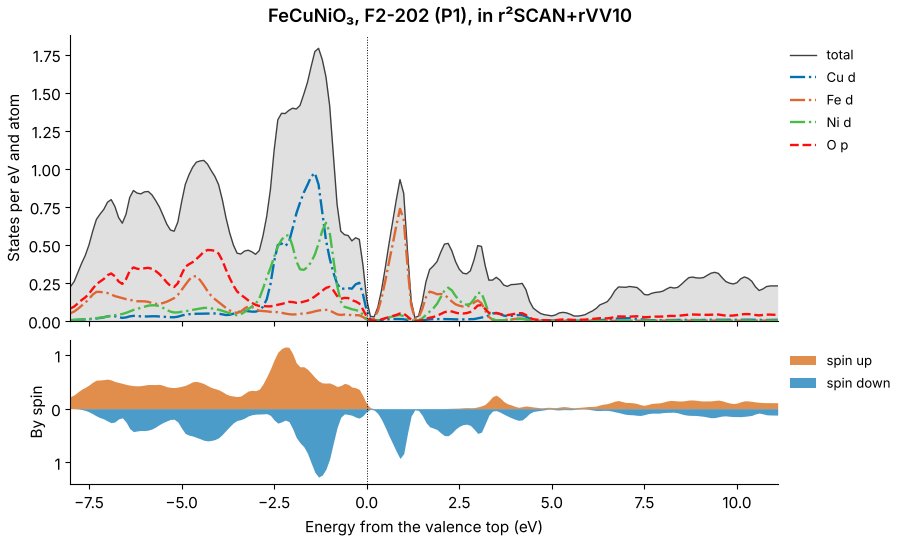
Density of states of F2-202, smeared by 0.1 eV. The gap on the k-mesh is 0.28 eV. The valence top has most weight on O p, and the conduction bottom on Fe d. No bands along a path were calculated for this cell of 48 atoms.

F2-48, an ordering of polymorph F2, has 48 atoms in the cell that was calculated.
Its relaxation, from the learned potential's structure, with the volume in Å³/atom, the pressure in GPa, the largest force in eV/Å and the energy in meV/atom above the last step's:
10.519 -0.25 1.615 +16.26
10.462 +0.36 0.200 +0.71
10.487 +0.24 0.118 +0.55
10.494 -0.06 0.073 -0.02
10.492 +0.52 0.072 -0.04
10.507 -0.12 0.026 0.00
Relaxed:
P1; a 7.917, b 7.917, c 8.837, α 104.8, β 104.9, γ 98.2
Fe 0.029 0.155 0.663
Fe 0.705 0.093 0.334
Fe 0.096 0.217 0.336
Fe 0.771 0.414 0.661
Fe 0.224 0.593 0.335
Fe 0.159 0.532 0.659
Fe 0.293 0.912 0.664
Fe 0.961 0.835 0.339
Cu 0.812 0.937 0.997
Cu 0.933 0.314 0.000
Cu 0.566 0.195 0.999
Cu 0.680 0.559 0.002
Cu 0.319 0.437 0.999
Cu 0.436 0.809 0.003
Cu 0.062 0.690 0.998
Cu 0.191 0.060 0.001
Ni 0.657 0.028 0.655
Ni 0.471 0.345 0.346
Ni 0.846 0.470 0.350
Ni 0.404 0.279 0.650
Ni 0.534 0.658 0.656
Ni 0.596 0.719 0.350
Ni 0.345 0.971 0.349
Ni 0.904 0.781 0.653
O 0.235 0.361 0.775
O 0.512 0.886 0.226
O 0.820 0.943 0.499
O 0.943 0.309 0.501
O 0.885 0.012 0.224
O 0.864 0.243 0.775
O 0.989 0.609 0.774
O 0.262 0.136 0.225
O 0.570 0.190 0.500
O 0.690 0.559 0.504
O 0.639 0.263 0.223
O 0.609 0.488 0.778
O 0.740 0.863 0.774
O 0.015 0.388 0.224
O 0.301 0.437 0.497
O 0.429 0.810 0.500
O 0.388 0.512 0.223
O 0.361 0.737 0.778
O 0.489 0.115 0.775
O 0.761 0.636 0.226
O 0.069 0.690 0.500
O 0.181 0.061 0.500
O 0.133 0.762 0.223
O 0.118 0.989 0.777
Fe has 6 O at 1.91–2.29 Å; Cu has 2 O at 1.81–1.84 Å; Ni has 6 O at 1.96–2.22 Å.
By those neighbours, the Fe polyhedra share corners and edges with one another and form chains; no two Cu share an anion; the Ni polyhedra share corners and edges with one another and form chains. All the bonds between cations and anions together form a three-dimensional network.

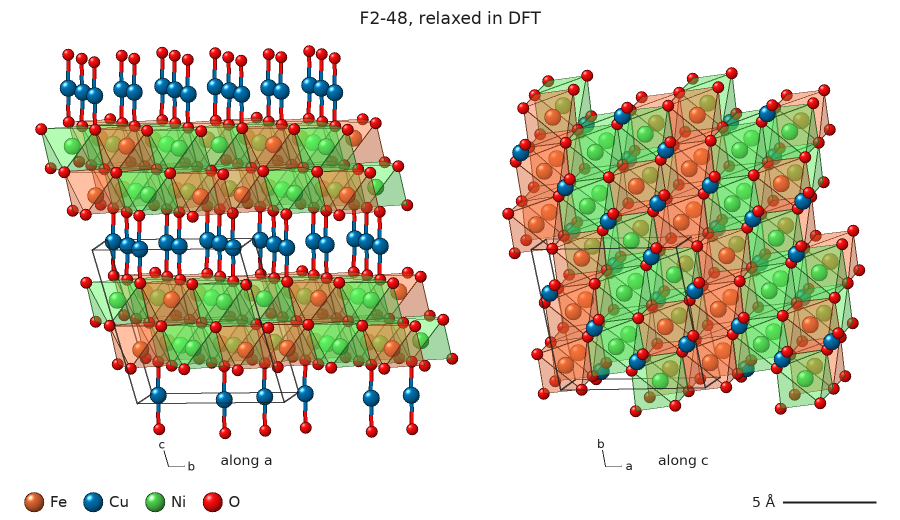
F2-48, relaxed in DFT, seen along a (left) and along c (right), with its conventional cell outlined. Polyhedra are drawn round Fe and Ni.

Volume 10.51 Å³/atom. Energy +4.0 meV/atom above DFT's lowest, where the learned potential had +5.6 above its own lowest of these.
On the final k-mesh, 3×3×3, the largest force is 0.030 eV/Å.
The gap is 0.44 eV, and the smallest direct one 0.46 eV.
The valence top lies at k = (0.000, 0.000, 0.333) in the calculated cell's axes in the up spin, and is 44% O p, 24% Cu d, 20% Ni d and 11% Fe d. Its inverse masses along x, y and z are -0.53, -0.47 and 0.65 per electron mass.
The conduction bottom lies at k = (-0.333, 0.333, 0.333) in the calculated cell's axes in the down spin, and is 83% Fe d, 7% Ni d and 6% O p. Its inverse masses along x, y and z are 0.29, 0.29 and 0.37 per electron mass.
The net moment's size is 56.00 μB for the 48 atoms, with Fe 4.07 to 4.08, Ni 1.69 to 1.70, Cu 0.12 to 0.13 and O 0.24 to 0.35 in the atoms' spheres.
The relaxation and the bands in r²SCAN+rVV10 took 4320 s on 60 CPU cores (AMD EPYC).
The density of states per eV and atom, smeared by 0.1 eV, against the energy in eV from the valence top. An orbital's share counts only what lies in the atoms' spheres. Energies with no states are left out. Columns: total, Fe d, Ni d, Cu d, O p, up, down.
-8.0: 0.20 0.04 0.00 0.00 0.07 0.20 0.00
-7.8: 0.28 0.07 0.01 0.01 0.10 0.28 0.00
-7.6: 0.37 0.10 0.01 0.01 0.13 0.35 0.02
-7.4: 0.51 0.15 0.01 0.01 0.18 0.45 0.06
-7.2: 0.72 0.21 0.02 0.02 0.26 0.58 0.14
-7.0: 0.73 0.19 0.03 0.02 0.28 0.54 0.19
-6.8: 0.78 0.17 0.04 0.03 0.31 0.52 0.26
-6.6: 0.67 0.15 0.04 0.02 0.26 0.49 0.18
-6.4: 0.74 0.14 0.06 0.03 0.29 0.46 0.28
-6.2: 0.86 0.13 0.07 0.03 0.35 0.43 0.43
-6.0: 0.85 0.13 0.09 0.03 0.35 0.44 0.41
-5.8: 0.84 0.12 0.10 0.03 0.35 0.45 0.39
-5.6: 0.80 0.11 0.10 0.03 0.33 0.45 0.35
-5.4: 0.66 0.12 0.08 0.03 0.27 0.41 0.25
-5.2: 0.56 0.14 0.06 0.02 0.21 0.40 0.17
-5.0: 0.71 0.18 0.06 0.03 0.27 0.40 0.30
-4.8: 0.89 0.25 0.07 0.04 0.34 0.45 0.44
-4.6: 1.06 0.30 0.08 0.05 0.41 0.51 0.55
-4.4: 1.05 0.25 0.08 0.05 0.44 0.47 0.59
-4.2: 0.99 0.18 0.08 0.05 0.46 0.40 0.59
-4.0: 0.92 0.14 0.07 0.05 0.45 0.38 0.54
-3.8: 0.79 0.10 0.07 0.04 0.40 0.30 0.49
-3.6: 0.54 0.07 0.05 0.04 0.26 0.25 0.29
-3.4: 0.46 0.06 0.04 0.06 0.19 0.24 0.22
-3.2: 0.46 0.08 0.07 0.06 0.15 0.29 0.17
-3.0: 0.46 0.08 0.12 0.06 0.11 0.35 0.11
-2.8: 0.51 0.07 0.18 0.07 0.10 0.41 0.10
-2.6: 0.74 0.07 0.31 0.16 0.10 0.65 0.09
-2.4: 1.19 0.06 0.43 0.43 0.10 0.95 0.24
-2.2: 1.38 0.05 0.55 0.50 0.12 1.15 0.23
-2.0: 1.35 0.04 0.53 0.53 0.12 1.07 0.28
-1.8: 1.41 0.04 0.38 0.74 0.12 0.82 0.60
-1.6: 1.49 0.05 0.34 0.84 0.13 0.76 0.73
-1.4: 1.70 0.06 0.42 0.94 0.15 0.64 1.06
-1.2: 1.85 0.07 0.56 0.89 0.19 0.51 1.34
-1.0: 1.55 0.07 0.60 0.51 0.23 0.50 1.05
-0.8: 0.97 0.05 0.33 0.31 0.19 0.45 0.53
-0.6: 0.53 0.04 0.10 0.19 0.14 0.41 0.12
-0.4: 0.52 0.04 0.08 0.20 0.14 0.45 0.07
-0.2: 0.61 0.04 0.07 0.28 0.13 0.41 0.20
0.0: 0.27 0.02 0.03 0.13 0.05 0.17 0.10
0.2: 0.01 0.00 0.00 0.00 0.00 0.01 0.01
0.4: 0.09 0.06 0.00 0.00 0.00 0.00 0.09
0.6: 0.37 0.28 0.02 0.01 0.02 0.00 0.37
0.8: 0.70 0.54 0.03 0.01 0.03 0.00 0.70
1.0: 0.93 0.73 0.04 0.01 0.05 0.00 0.93
1.2: 0.40 0.32 0.01 0.01 0.03 0.00 0.40
1.4: 0.02 0.02 0.00 0.00 0.00 0.00 0.02
1.6: 0.16 0.10 0.03 0.00 0.01 0.00 0.16
1.8: 0.33 0.17 0.08 0.01 0.02 0.00 0.33
2.0: 0.43 0.18 0.14 0.01 0.04 0.00 0.43
2.2: 0.52 0.18 0.20 0.01 0.06 0.00 0.52
2.4: 0.43 0.13 0.18 0.01 0.06 0.00 0.43
2.6: 0.33 0.10 0.13 0.01 0.05 0.02 0.31
2.8: 0.33 0.10 0.11 0.01 0.06 0.03 0.30
3.0: 0.43 0.13 0.16 0.01 0.09 0.01 0.42
3.2: 0.45 0.11 0.16 0.03 0.10 0.06 0.39
3.4: 0.27 0.02 0.03 0.04 0.05 0.18 0.10
3.6: 0.29 0.00 0.00 0.05 0.05 0.26 0.03
3.8: 0.21 0.01 0.01 0.03 0.04 0.08 0.13
4.0: 0.23 0.01 0.01 0.03 0.04 0.06 0.17
4.2: 0.28 0.02 0.01 0.04 0.06 0.06 0.22
4.4: 0.19 0.01 0.01 0.02 0.03 0.07 0.12
4.6: 0.08 0.00 0.00 0.01 0.01 0.00 0.07
4.8: 0.04 0.00 0.00 0.00 0.01 0.02 0.02
5.0: 0.03 0.00 0.00 0.00 0.01 0.02 0.01
5.2: 0.02 0.00 0.00 0.00 0.00 0.01 0.01
5.4: 0.03 0.00 0.00 0.00 0.01 0.03 0.00
5.6: 0.05 0.00 0.00 0.00 0.01 0.04 0.01
5.8: 0.11 0.00 0.00 0.01 0.02 0.06 0.05
6.0: 0.07 0.00 0.00 0.00 0.01 0.04 0.03
6.2: 0.07 0.00 0.00 0.00 0.02 0.04 0.02
6.4: 0.06 0.00 0.00 0.00 0.01 0.04 0.02
6.6: 0.13 0.00 0.00 0.01 0.02 0.10 0.03
6.8: 0.21 0.00 0.00 0.02 0.03 0.16 0.04
7.0: 0.24 0.00 0.00 0.02 0.03 0.10 0.14
7.2: 0.21 0.00 0.00 0.01 0.03 0.10 0.11
7.4: 0.21 0.00 0.00 0.01 0.03 0.12 0.09
7.6: 0.21 0.00 0.00 0.01 0.03 0.09 0.12
7.8: 0.18 0.00 0.00 0.00 0.03 0.09 0.09
8.0: 0.18 0.00 0.00 0.01 0.03 0.10 0.07
8.2: 0.20 0.00 0.00 0.01 0.03 0.13 0.07
8.4: 0.22 0.00 0.00 0.00 0.04 0.15 0.08
8.6: 0.29 0.00 0.00 0.01 0.04 0.19 0.11
8.8: 0.26 0.00 0.00 0.01 0.04 0.15 0.11
9.0: 0.26 0.00 0.00 0.01 0.04 0.13 0.13
9.2: 0.31 0.00 0.00 0.01 0.04 0.13 0.17
9.4: 0.33 0.00 0.00 0.01 0.04 0.17 0.16
9.6: 0.31 0.00 0.00 0.01 0.04 0.17 0.15
9.8: 0.25 0.00 0.00 0.01 0.03 0.11 0.14
10.0: 0.25 0.00 0.00 0.01 0.04 0.11 0.13
10.2: 0.27 0.00 0.00 0.01 0.04 0.12 0.15
10.4: 0.26 0.00 0.00 0.01 0.04 0.12 0.14
10.6: 0.25 0.00 0.00 0.01 0.05 0.14 0.11
10.8: 0.22 0.00 0.00 0.01 0.04 0.14 0.09
11.0: 0.20 0.00 0.00 0.01 0.03 0.11 0.10
11.2: 0.26 0.00 0.00 0.01 0.04 0.12 0.14
11.4: 0.29 0.00 0.00 0.01 0.05 0.17 0.13
11.6: 0.31 0.00 0.00 0.01 0.06 0.17 0.14
11.8: 0.28 0.00 0.00 0.01 0.05 0.15 0.13
12.0: 0.27 0.00 0.00 0.01 0.05 0.14 0.13

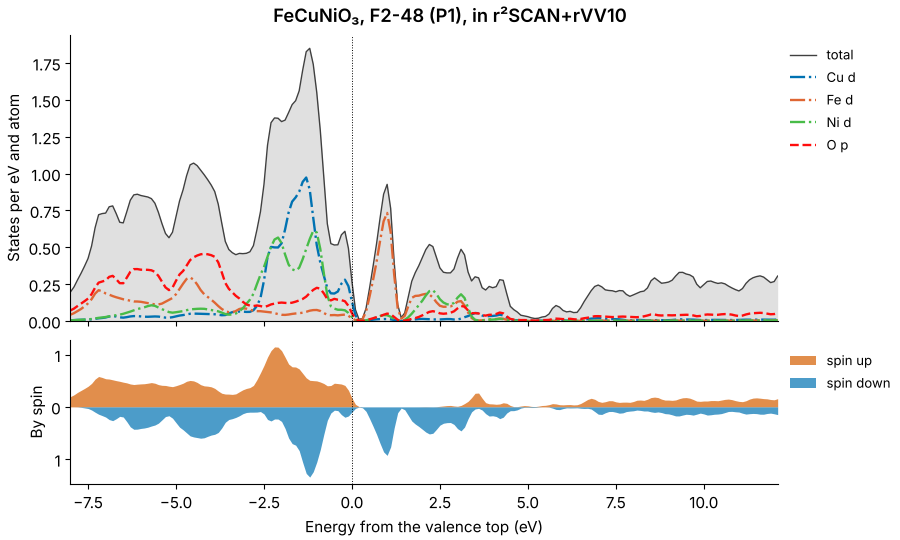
Density of states of F2-48, smeared by 0.1 eV. The gap on the k-mesh is 0.44 eV. The valence top has most weight on O p, and the conduction bottom on Fe d. No bands along a path were calculated for this cell of 48 atoms.

F2-9, an ordering of polymorph F2, has 48 atoms in the cell that was calculated.
Its relaxation, from the learned potential's structure, with the volume in Å³/atom, the pressure in GPa, the largest force in eV/Å and the energy in meV/atom above the last step's:
10.509 +0.50 0.541 +2.74
10.491 -0.05 0.068 +0.05
10.491 -0.05 0.039 0.00
Relaxed:
P1; a 7.909, b 7.919, c 8.833, α 104.8, β 104.7, γ 98.5
Fe 0.839 0.966 0.335
Fe 0.903 0.283 0.666
Fe 0.587 0.215 0.338
Fe 0.341 0.464 0.339
Fe 0.420 0.782 0.666
Fe 0.091 0.714 0.335
Fe 0.164 0.039 0.661
Fe 0.026 0.656 0.659
Cu 0.061 0.184 0.002
Cu 0.691 0.068 0.999
Cu 0.808 0.436 0.003
Cu 0.442 0.318 0.000
Cu 0.560 0.683 0.003
Cu 0.191 0.563 0.999
Cu 0.311 0.935 0.001
Cu 0.936 0.815 0.998
Ni 0.780 0.905 0.651
Ni 0.971 0.346 0.349
Ni 0.655 0.531 0.656
Ni 0.530 0.156 0.653
Ni 0.721 0.596 0.350
Ni 0.280 0.405 0.651
Ni 0.470 0.846 0.349
Ni 0.220 0.095 0.349
O 0.638 0.763 0.227
O 0.111 0.488 0.774
O 0.058 0.180 0.502
O 0.693 0.069 0.498
O 0.992 0.113 0.778
O 0.760 0.137 0.223
O 0.387 0.012 0.225
O 0.864 0.740 0.775
O 0.816 0.436 0.504
O 0.439 0.314 0.496
O 0.738 0.364 0.779
O 0.512 0.387 0.224
O 0.137 0.262 0.226
O 0.614 0.990 0.775
O 0.555 0.687 0.501
O 0.189 0.568 0.500
O 0.487 0.613 0.779
O 0.262 0.634 0.223
O 0.887 0.513 0.226
O 0.364 0.240 0.776
O 0.307 0.933 0.502
O 0.943 0.813 0.500
O 0.238 0.862 0.775
O 0.009 0.885 0.223
Fe has 6 O at 1.92–2.21 Å; Cu has 2 O at 1.81–1.84 Å; Ni has 6 O at 1.99–2.17 Å.
By those neighbours, the Fe polyhedra share corners and edges with one another and form sheets; no two Cu share an anion; the Ni polyhedra share corners and edges with one another and form sheets. All the bonds between cations and anions together form a three-dimensional network.

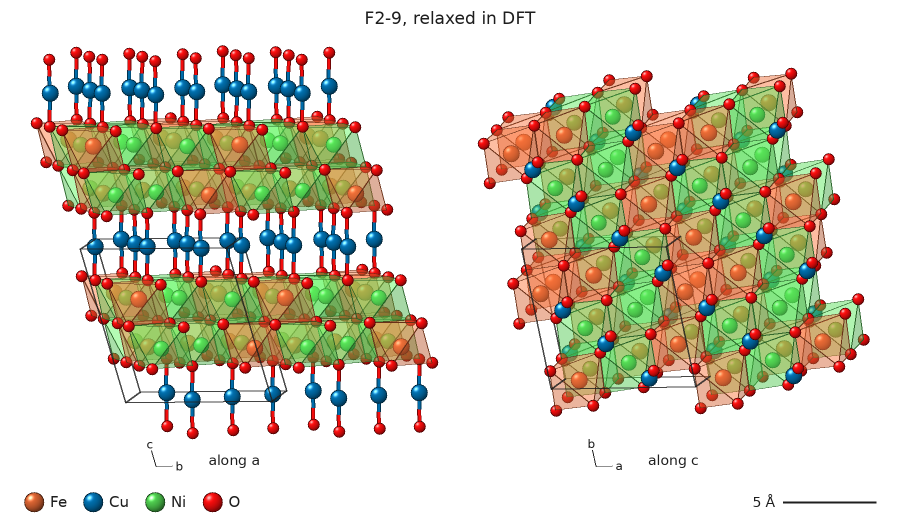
F2-9, relaxed in DFT, seen along a (left) and along c (right), with its conventional cell outlined. Polyhedra are drawn round Fe and Ni.

Volume 10.49 Å³/atom. Energy +1.8 meV/atom above DFT's lowest, where the learned potential had +3.1 above its own lowest of these.
On the final k-mesh, 3×3×3, the largest force is 0.035 eV/Å.
The gap is 0.43 eV, and the smallest direct one 0.53 eV.
The valence top lies at k = (0.000, 0.000, 0.333) in the calculated cell's axes in the up spin, and is 42% O p, 27% Cu d, 20% Ni d and 10% Fe d, 2-fold degenerate or nearly so. Its inverse masses along x, y and z, as a mean over those bands, are 0.55, 0.62 and 0.63 per electron mass.
The conduction bottom lies at k = (-0.333, -0.333, 0.333) in the calculated cell's axes in the down spin, and is 82% Fe d, 6% O p, 5% Ni d and 3% Cu d. Its inverse masses along x, y and z are 0.25, 0.23 and 0.08 per electron mass.
The net moment's size is 56.00 μB for the 48 atoms, with O 0.29 to 0.34, Fe 4.07, Ni 1.70 and Cu 0.12 to 0.13 in the atoms' spheres.
The relaxation and the bands in r²SCAN+rVV10 took 7385 s on 60 CPU cores (Intel(R) Xeon(R) Processor).
The density of states per eV and atom, smeared by 0.1 eV, against the energy in eV from the valence top. An orbital's share counts only what lies in the atoms' spheres. Energies with no states are left out. Columns: total, O p, Fe d, Ni d, Cu d, up, down.
-8.0: 0.21 0.08 0.04 0.00 0.01 0.21 0.00
-7.8: 0.28 0.10 0.06 0.01 0.01 0.28 0.00
-7.6: 0.36 0.13 0.09 0.01 0.01 0.34 0.02
-7.4: 0.49 0.18 0.13 0.01 0.01 0.42 0.07
-7.2: 0.69 0.25 0.19 0.02 0.02 0.55 0.14
-7.0: 0.81 0.30 0.21 0.03 0.03 0.61 0.20
-6.8: 0.84 0.32 0.19 0.04 0.03 0.59 0.26
-6.6: 0.68 0.26 0.16 0.05 0.02 0.51 0.18
-6.4: 0.73 0.29 0.14 0.05 0.03 0.44 0.28
-6.2: 0.84 0.35 0.13 0.07 0.03 0.41 0.43
-6.0: 0.84 0.34 0.12 0.09 0.03 0.43 0.41
-5.8: 0.84 0.35 0.12 0.11 0.03 0.46 0.38
-5.6: 0.78 0.33 0.10 0.10 0.03 0.43 0.35
-5.4: 0.62 0.26 0.10 0.07 0.03 0.38 0.24
-5.2: 0.53 0.20 0.13 0.06 0.02 0.37 0.17
-5.0: 0.71 0.28 0.18 0.07 0.03 0.42 0.29
-4.8: 0.92 0.35 0.26 0.07 0.04 0.48 0.44
-4.6: 1.15 0.44 0.34 0.08 0.05 0.55 0.60
-4.4: 1.08 0.45 0.26 0.08 0.05 0.48 0.60
-4.2: 0.96 0.45 0.17 0.08 0.05 0.38 0.58
-4.0: 0.87 0.42 0.13 0.07 0.04 0.36 0.51
-3.8: 0.78 0.39 0.10 0.06 0.04 0.28 0.50
-3.6: 0.54 0.25 0.07 0.05 0.04 0.25 0.29
-3.4: 0.46 0.20 0.06 0.04 0.06 0.24 0.22
-3.2: 0.46 0.15 0.08 0.07 0.06 0.29 0.16
-3.0: 0.51 0.12 0.10 0.14 0.07 0.40 0.11
-2.8: 0.50 0.10 0.07 0.18 0.07 0.40 0.10
-2.6: 0.74 0.10 0.07 0.31 0.16 0.65 0.09
-2.4: 1.22 0.10 0.06 0.45 0.44 0.98 0.24
-2.2: 1.42 0.12 0.05 0.59 0.51 1.19 0.23
-2.0: 1.35 0.13 0.04 0.52 0.53 1.07 0.28
-1.8: 1.37 0.11 0.04 0.35 0.73 0.75 0.62
-1.6: 1.51 0.13 0.05 0.36 0.84 0.76 0.75
-1.4: 1.68 0.15 0.05 0.43 0.91 0.62 1.06
-1.2: 1.89 0.19 0.07 0.58 0.90 0.50 1.39
-1.0: 1.57 0.23 0.07 0.60 0.53 0.50 1.07
-0.8: 0.90 0.18 0.05 0.26 0.30 0.46 0.44
-0.6: 0.51 0.14 0.04 0.09 0.19 0.41 0.10
-0.4: 0.52 0.15 0.04 0.07 0.20 0.46 0.07
-0.2: 0.61 0.13 0.05 0.07 0.29 0.40 0.21
0.0: 0.25 0.05 0.02 0.02 0.12 0.16 0.09
0.2: 0.01 0.00 0.00 0.00 0.00 0.01 0.00
0.4: 0.09 0.00 0.06 0.00 0.00 0.00 0.09
0.6: 0.32 0.02 0.24 0.02 0.01 0.00 0.32
0.8: 0.67 0.03 0.52 0.04 0.01 0.00 0.67
1.0: 0.94 0.05 0.74 0.04 0.01 0.00 0.94
1.2: 0.45 0.03 0.36 0.01 0.01 0.00 0.45
1.4: 0.02 0.00 0.02 0.00 0.00 0.00 0.02
1.6: 0.12 0.01 0.07 0.02 0.00 0.00 0.12
1.8: 0.37 0.02 0.19 0.10 0.01 0.00 0.37
2.0: 0.47 0.04 0.20 0.15 0.01 0.00 0.46
2.2: 0.52 0.06 0.19 0.19 0.01 0.00 0.52
2.4: 0.41 0.06 0.12 0.17 0.01 0.00 0.40
2.6: 0.32 0.05 0.09 0.13 0.01 0.02 0.31
2.8: 0.32 0.05 0.09 0.11 0.01 0.03 0.30
3.0: 0.43 0.09 0.14 0.16 0.01 0.01 0.42
3.2: 0.45 0.10 0.11 0.15 0.02 0.06 0.39
3.4: 0.26 0.05 0.02 0.03 0.04 0.17 0.09
3.6: 0.29 0.05 0.00 0.00 0.05 0.27 0.03
3.8: 0.21 0.04 0.01 0.01 0.03 0.09 0.12
4.0: 0.22 0.04 0.01 0.01 0.03 0.06 0.17
4.2: 0.28 0.06 0.02 0.01 0.04 0.06 0.22
4.4: 0.20 0.03 0.01 0.01 0.03 0.07 0.13
4.6: 0.08 0.01 0.00 0.00 0.01 0.01 0.07
4.8: 0.04 0.01 0.00 0.00 0.00 0.01 0.02
5.0: 0.03 0.01 0.00 0.00 0.00 0.02 0.01
5.2: 0.02 0.00 0.00 0.00 0.00 0.01 0.01
5.4: 0.03 0.01 0.00 0.00 0.00 0.03 0.00
5.6: 0.04 0.01 0.00 0.00 0.00 0.04 0.00
5.8: 0.11 0.02 0.00 0.00 0.01 0.06 0.05
6.0: 0.07 0.01 0.00 0.00 0.00 0.04 0.04
6.2: 0.06 0.01 0.00 0.00 0.00 0.04 0.02
6.4: 0.05 0.01 0.00 0.00 0.00 0.04 0.02
6.6: 0.13 0.02 0.00 0.00 0.01 0.10 0.03
6.8: 0.22 0.03 0.00 0.00 0.02 0.17 0.05
7.0: 0.22 0.03 0.00 0.00 0.02 0.09 0.13
7.2: 0.21 0.03 0.00 0.00 0.02 0.10 0.11
7.4: 0.21 0.03 0.00 0.00 0.01 0.13 0.08
7.6: 0.22 0.03 0.00 0.00 0.01 0.08 0.14
7.8: 0.18 0.03 0.00 0.00 0.00 0.09 0.09
8.0: 0.16 0.02 0.00 0.00 0.01 0.10 0.06
8.2: 0.19 0.03 0.00 0.00 0.01 0.13 0.06
8.4: 0.23 0.04 0.00 0.00 0.00 0.15 0.09
8.6: 0.30 0.05 0.00 0.00 0.01 0.19 0.11
8.8: 0.25 0.04 0.00 0.00 0.01 0.15 0.10
9.0: 0.27 0.04 0.00 0.00 0.01 0.13 0.14
9.2: 0.29 0.04 0.00 0.00 0.01 0.13 0.16
9.4: 0.33 0.04 0.00 0.00 0.01 0.17 0.16
9.6: 0.32 0.04 0.00 0.00 0.01 0.17 0.14
9.8: 0.26 0.03 0.00 0.00 0.01 0.12 0.14
10.0: 0.25 0.04 0.00 0.00 0.01 0.10 0.15
10.2: 0.27 0.04 0.00 0.00 0.01 0.12 0.15
10.4: 0.26 0.04 0.00 0.00 0.01 0.12 0.13
10.6: 0.25 0.05 0.00 0.00 0.01 0.15 0.11
10.8: 0.23 0.04 0.00 0.00 0.01 0.14 0.09
11.0: 0.20 0.03 0.00 0.00 0.01 0.11 0.09
11.2: 0.23 0.04 0.00 0.00 0.01 0.10 0.13
11.4: 0.30 0.06 0.00 0.00 0.01 0.18 0.12
11.6: 0.28 0.05 0.00 0.00 0.01 0.15 0.13
11.8: 0.29 0.05 0.00 0.00 0.01 0.15 0.13
12.0: 0.28 0.05 0.00 0.00 0.01 0.14 0.13
12.2: 0.32 0.05 0.01 0.01 0.01 0.16 0.16

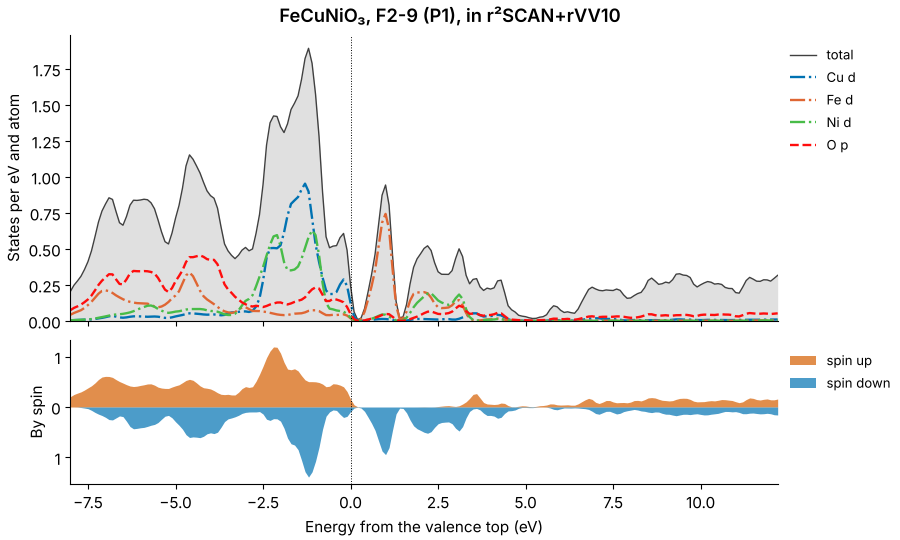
Density of states of F2-9, smeared by 0.1 eV. The gap on the k-mesh is 0.43 eV. The valence top has most weight on O p, and the conduction bottom on Fe d. No bands along a path were calculated for this cell of 48 atoms.
